# Local structure and the atoms' vibrations: Sn2B2OF8, polymorph S4

The nominal charges in Sn2B2OF8 are Sn +2, B +3, O -2 and F -1.

The phonons here are calculated in the learned interatomic potential that was used for the structure search.

Total scattering and X-ray absorption fine structure see distances between atoms, blurred by vibration. Neighbours tend to move together, so the blur is less than their separate motions would give. For two atoms joined by the unit vector d, the mean square relative displacement is σ² = d·U₁·d + d·U₂·d − 2⟨(d·u₁)(d·u₂)⟩, where U is an atom's own mean square displacement and the last term is summed over all the phonons with their phases.

## Polymorph S4

The phonons are the learned potential's, from a supercell of 2496 atoms and a mesh of 14×10×6 wave vectors. Distances are those of its static structure, with no thermal expansion.

### Near contacts

Each row is a set of contacts that symmetry makes equal, in the first shell of its two elements. Two elements are listed if their shortest distance is within 1.25 times the larger of their nearest-neighbour distances. A shell ends at the widest gap in their distances that begins within 1.35 times the shortest. σ² is in Å². The last column is the share of the two atoms' separate motion at 300 K that their moving together removes.

| Pair | Length (Å) | In the primitive cell | σ² at 20 K | σ² at 100 K | σ² at 200 K | σ² at 300 K | σ² at 450 K | σ² at 600 K | Correlation |
| --- | --- | --- | --- | --- | --- | --- | --- | --- | --- |
| B–O | 1.445 | 1 | 0.0026 | 0.0026 | 0.0026 | 0.0027 | 0.0030 | 0.0034 | 91% |
| B–O | 1.445 | 1 | 0.0026 | 0.0026 | 0.0026 | 0.0027 | 0.0030 | 0.0034 | 91% |
| B–O | 1.458 | 1 | 0.0027 | 0.0027 | 0.0027 | 0.0028 | 0.0031 | 0.0035 | 90% |
| B–O | 1.459 | 1 | 0.0027 | 0.0027 | 0.0027 | 0.0028 | 0.0031 | 0.0035 | 90% |
| B–F | 1.382 | 1 | 0.0023 | 0.0023 | 0.0023 | 0.0024 | 0.0026 | 0.0028 | 90% |
| B–F | 1.390 | 1 | 0.0024 | 0.0024 | 0.0024 | 0.0025 | 0.0027 | 0.0030 | 91% |
| B–F | 1.393 | 1 | 0.0024 | 0.0024 | 0.0025 | 0.0026 | 0.0029 | 0.0032 | 94% |
| B–F | 1.395 | 1 | 0.0025 | 0.0025 | 0.0025 | 0.0026 | 0.0029 | 0.0033 | 94% |
| B–F | 1.399 | 1 | 0.0025 | 0.0025 | 0.0026 | 0.0027 | 0.0030 | 0.0033 | 91% |
| B–F | 1.400 | 1 | 0.0025 | 0.0025 | 0.0026 | 0.0027 | 0.0030 | 0.0034 | 94% |
| B–F | 1.401 | 1 | 0.0025 | 0.0025 | 0.0025 | 0.0026 | 0.0029 | 0.0032 | 95% |
| B–F | 1.401 | 1 | 0.0025 | 0.0025 | 0.0026 | 0.0026 | 0.0029 | 0.0033 | 94% |
| B–F | 1.406 | 1 | 0.0025 | 0.0025 | 0.0026 | 0.0027 | 0.0029 | 0.0033 | 91% |
| B–F | 1.412 | 1 | 0.0025 | 0.0026 | 0.0026 | 0.0027 | 0.0030 | 0.0034 | 91% |
| B–F | 1.432 | 1 | 0.0028 | 0.0028 | 0.0029 | 0.0031 | 0.0035 | 0.0040 | 90% |
| B–F | 1.435 | 1 | 0.0029 | 0.0029 | 0.0031 | 0.0033 | 0.0038 | 0.0044 | 93% |
| Sn–O | 2.229 | 1 | 0.0030 | 0.0035 | 0.0047 | 0.0062 | 0.0086 | 0.0111 | 77% |
| Sn–O | 2.230 | 1 | 0.0030 | 0.0035 | 0.0047 | 0.0062 | 0.0086 | 0.0112 | 78% |
| Sn–F | 2.119 | 1 | 0.0030 | 0.0032 | 0.0040 | 0.0051 | 0.0070 | 0.0091 | 86% |
| Sn–F | 2.125 | 1 | 0.0030 | 0.0032 | 0.0040 | 0.0051 | 0.0070 | 0.0090 | 86% |
| Sn–F | 2.129 | 1 | 0.0030 | 0.0032 | 0.0040 | 0.0051 | 0.0070 | 0.0090 | 86% |
| Sn–F | 2.140 | 1 | 0.0030 | 0.0033 | 0.0041 | 0.0052 | 0.0072 | 0.0093 | 86% |
| Sn–F | 2.151 | 1 | 0.0034 | 0.0037 | 0.0049 | 0.0064 | 0.0089 | 0.0116 | 82% |
| Sn–F | 2.158 | 1 | 0.0033 | 0.0037 | 0.0049 | 0.0064 | 0.0090 | 0.0117 | 83% |
| Sn–F | 2.183 | 1 | 0.0036 | 0.0041 | 0.0056 | 0.0075 | 0.0106 | 0.0138 | 82% |
| Sn–F | 2.203 | 1 | 0.0039 | 0.0045 | 0.0063 | 0.0085 | 0.0121 | 0.0158 | 78% |

Where a shell is narrow, a measurement sees its thermal σ² and the static variance of its lengths added together. By kind, and split at any gap of over 0.2 Å, these are:

| Pair | Contacts in the primitive cell | Mean length (Å) | Static variance (Å²) | Thermal σ² at 20 K (Å²) | At 300 K | Range of lengths (Å) | Range of σ² at 300 K |
| --- | --- | --- | --- | --- | --- | --- | --- |
| B–O | 4 | 1.452 | 0.0000 | 0.0026 | 0.0028 | 1.445 to 1.459 | 0.0027 to 0.0028 |
| B–F | 12 | 1.404 | 0.0002 | 0.0025 | 0.0027 | 1.382 to 1.435 | 0.0024 to 0.0033 |
| Sn–O | 2 | 2.229 | 0.0000 | 0.0030 | 0.0062 | 2.229 to 2.230 | 0.0062 to 0.0062 |
| Sn–F | 8 | 2.151 | 0.0008 | 0.0033 | 0.0062 | 2.119 to 2.203 | 0.0051 to 0.0085 |

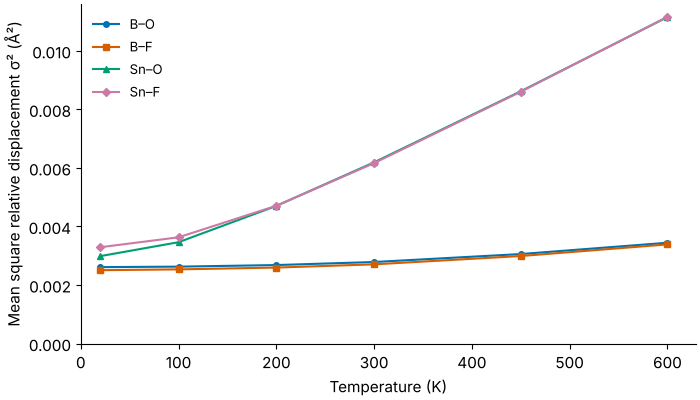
The mean σ² of each kind of near contact in S4. A stiff bond has a small value that rises slowly.

### Pair distribution

Every pair within 13.5 Å adds a Gaussian of variance σ² at its distance. With ρᵢⱼ(r) the pairs of two elements per Å and per atom, each counted from both of its atoms, ρ the atoms per Å³ and w an element's weight, G(r) = Σ wᵢ·wⱼ·ρᵢⱼ(r)/(⟨w⟩²·r) − 4πr·ρ. Here ρ = 1/13.142. For X-rays w is taken as the atomic number, and for neutrons it is the natural element's scattering length in pymatgen's table. At 300 K, in 1/Å²:

| r (Å) | X-rays | neutrons |
| --- | --- | --- |
| 1.20 | −1.15 | −1.14 |
| 1.30 | −1.07 | −0.46 |
| 1.40 | −0.12 | 4.15 |
| 1.50 | −1.05 | 0.38 |
| 1.60 | −1.52 | −1.49 |
| 1.70 | −1.63 | −1.63 |
| 1.80 | −1.72 | −1.72 |
| 1.90 | −1.79 | −1.81 |
| 2.00 | −1.33 | −1.61 |
| 2.10 | 0.87 | −0.46 |
| 2.20 | 1.65 | 1.14 |
| 2.30 | 0.86 | 2.79 |
| 2.40 | −0.53 | 0.52 |
| 2.50 | −0.96 | −0.72 |
| 2.60 | −0.60 | −0.12 |
| 2.70 | −0.24 | 0.33 |
| 2.80 | −0.08 | 0.71 |
| 2.90 | −0.25 | 0.54 |
| 3.00 | −0.56 | −0.08 |
| 3.10 | −0.86 | −0.56 |
| 3.20 | −0.97 | −0.55 |
| 3.30 | −0.93 | −0.30 |
| 3.40 | −0.52 | −0.12 |
| 3.50 | 0.66 | 0.08 |
| 3.60 | 0.06 | 0.08 |
| 3.70 | 0.67 | −0.16 |
| 3.80 | 1.59 | −0.43 |
| 3.90 | 0.87 | −0.56 |
| 4.00 | 0.49 | −0.54 |
| 4.10 | 0.30 | −0.34 |
| 4.20 | −0.27 | −0.21 |
| 4.30 | −0.88 | −0.42 |
| 4.40 | −0.69 | −0.43 |
| 4.50 | 0.45 | 0.08 |
| 4.60 | 1.72 | 0.73 |
| 4.70 | 2.41 | 1.11 |
| 4.80 | 2.09 | 1.09 |
| 4.90 | 1.09 | 0.76 |
| 5.00 | 0.13 | 0.37 |
| 5.10 | −0.57 | 0.04 |
| 5.20 | −1.06 | −0.16 |
| 5.30 | −1.33 | −0.19 |
| 5.40 | −1.41 | −0.17 |
| 5.50 | −1.46 | −0.22 |
| 5.60 | −1.51 | −0.30 |
| 5.70 | −1.55 | −0.38 |
| 5.80 | −1.54 | −0.49 |
| 5.90 | −1.55 | −0.58 |
| 6.00 | −1.59 | −0.62 |
| 6.10 | −1.58 | −0.63 |
| 6.20 | −1.38 | −0.64 |
| 6.30 | −0.86 | −0.62 |
| 6.40 | 0.05 | −0.33 |
| 6.50 | 1.34 | 0.35 |
| 6.60 | 2.75 | 1.17 |
| 6.70 | 3.68 | 1.71 |
| 6.80 | 3.57 | 1.69 |
| 6.90 | 2.69 | 1.22 |
| 7.00 | 1.87 | 0.71 |
| 7.10 | 1.52 | 0.48 |
| 7.20 | 1.41 | 0.49 |
| 7.30 | 1.23 | 0.51 |
| 7.40 | 0.83 | 0.42 |
| 7.50 | 0.24 | 0.20 |
| 7.60 | −0.57 | −0.19 |
| 7.70 | −1.50 | −0.71 |
| 7.80 | −2.24 | −1.16 |
| 7.90 | −2.53 | −1.42 |
| 8.00 | −2.36 | −1.48 |

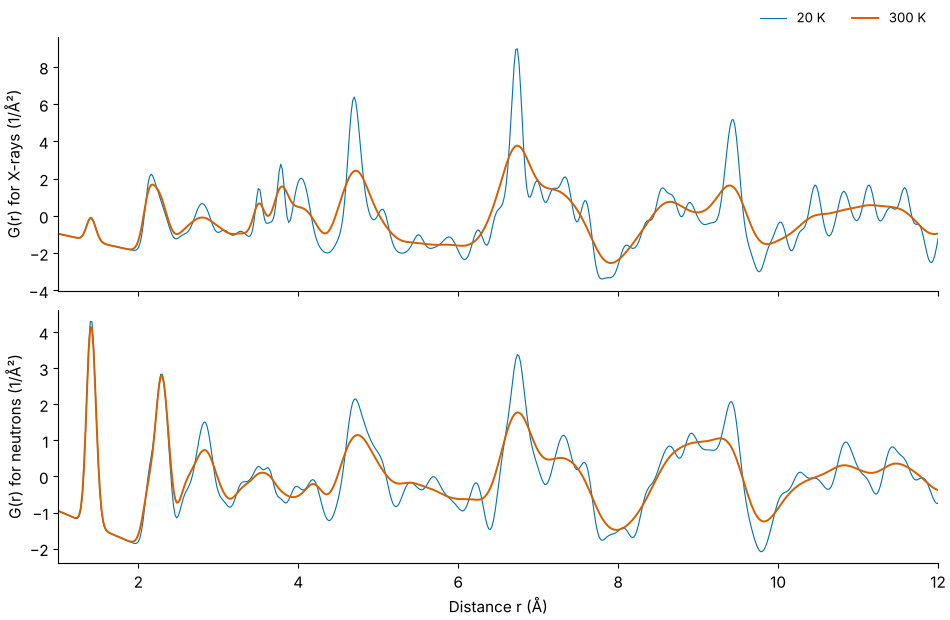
The reduced pair distribution function of S4 at 20 and 300 K, weighted for X-rays and for neutrons. The peaks' widths come from harmonic vibration alone, with no instrument's blur.

### Kinetic energies and isotopes

An atom's kinetic energy K is half of its share of every mode's energy, and its mean force constant is its mass times its mean square angular frequency. K exceeds the classical 3kT/2 by an amount that, when hot, goes as the force constant over the mass, so among one element's sites the stiffest draws the heavy isotopes most. Modes too soft to count elsewhere are given their classical energy here. For a nominal isotope one unit heavier than the element's mean mass m, whether or not it has one, ln β = (K/kT − 3/2)/(m + 1), to first order in the mass. For the first site below at 300 K that is (89.120/25.852 − 1.5)/(10.81 + 1) = 164.89×10⁻³. Between two phases at equilibrium the difference of their 1000 ln β is the vibrational part of the fractionation, per thousand. In the heaviest elements the nucleus's size matters more.

| Element | Atoms | Nearest neighbour (Å) | K at 20 K (meV) | K at 300 K | K at 600 K | Force constant (N/m) | 1000 ln β at 300 K | At 600 K |
| --- | --- | --- | --- | --- | --- | --- | --- | --- |
| B | 1 | 1.382 | 84.266 | 89.120 | 108.679 | 588 | 164.89 | 50.97 |
| B | 1 | 1.393 | 84.253 | 89.280 | 108.780 | 590 | 165.41 | 51.13 |
| B | 1 | 1.390 | 84.234 | 89.102 | 108.640 | 587 | 164.83 | 50.91 |
| B | 1 | 1.400 | 84.205 | 89.217 | 108.727 | 589 | 165.20 | 51.05 |
| O | 1 | 1.445 | 55.137 | 65.887 | 93.463 | 433 | 61.69 | 18.10 |
| O | 1 | 1.445 | 54.957 | 65.769 | 93.387 | 431 | 61.42 | 18.01 |
| F | 1 | 1.401 | 31.907 | 50.784 | 84.310 | 214 | 23.22 | 6.53 |
| F | 1 | 1.435 | 32.712 | 50.316 | 83.900 | 199 | 22.32 | 6.14 |
| F | 1 | 2.119 | 26.071 | 45.041 | 80.795 | 99 | 12.11 | 3.13 |
| F | 1 | 2.151 | 24.655 | 44.466 | 80.491 | 89 | 11.00 | 2.84 |
| F | 1 | 1.412 | 31.956 | 50.672 | 84.221 | 211 | 23.01 | 6.45 |
| F | 1 | 1.382 | 33.012 | 51.571 | 84.866 | 234 | 24.74 | 7.07 |
| F | 1 | 1.399 | 33.513 | 51.356 | 84.631 | 224 | 24.33 | 6.84 |
| F | 1 | 1.393 | 32.831 | 51.221 | 84.585 | 223 | 24.07 | 6.80 |
| F | 1 | 1.401 | 31.950 | 50.776 | 84.305 | 214 | 23.21 | 6.53 |
| F | 1 | 1.395 | 32.985 | 51.279 | 84.608 | 224 | 24.18 | 6.82 |
| F | 1 | 2.125 | 26.266 | 45.160 | 80.860 | 101 | 12.34 | 3.20 |
| F | 1 | 2.129 | 25.295 | 44.895 | 80.727 | 97 | 11.83 | 3.07 |
| F | 1 | 1.406 | 32.462 | 51.033 | 84.457 | 219 | 23.70 | 6.67 |
| F | 1 | 1.390 | 32.790 | 51.265 | 84.639 | 226 | 24.15 | 6.85 |
| F | 1 | 1.432 | 33.541 | 50.796 | 84.187 | 208 | 23.25 | 6.41 |
| F | 1 | 1.400 | 32.601 | 50.919 | 84.376 | 216 | 23.48 | 6.60 |
| Sn | 1 | 2.119 | 10.707 | 40.290 | 78.336 | 149 | 0.49 | 0.13 |
| Sn | 1 | 2.151 | 9.656 | 40.013 | 78.193 | 121 | 0.40 | 0.10 |
| Sn | 1 | 2.125 | 11.033 | 40.333 | 78.358 | 153 | 0.50 | 0.13 |
| Sn | 1 | 2.129 | 10.047 | 40.105 | 78.239 | 130 | 0.43 | 0.11 |

## Limits

As a test, six supercells were drawn from the harmonic phonons' own distribution of displacements, with zero-point motion. This is the rms force that the harmonic constants miss in them, as a share of the whole, at the first of 100, 300 and 600 K where it passes 40%. The test's supercell is smaller than the phonons', and has harmonic constants of its own. A large share need not shift an element's mean frequency much.

| T (K) | All atoms of S4 | B | O | F | Sn |
| --- | --- | --- | --- | --- | --- |
| 600 | 44% | 32% | 39% | 50% | 52% |

The motion is harmonic, so the peaks are symmetric. These values have no error bar of their own. With the force constants interpolated between the supercell's own wave vectors, S4 has imaginary modes down to 0.18i THz, which are left out of any sum that meets them. At q = (0, 1/14, 1/14) in the conventional cell's reciprocal axes, interpolation gives 0.18i THz, and a supercell that holds that wave vector gives 0.21 THz. So that mode is an artefact of the interpolation. In S4 44% of the rms force at 600 K isn't harmonic, so its values at that temperature and above are rough. No separate long-range electric term is added to the phonons, so the splitting of longitudinal from transverse optical modes is missing at Γ and rough near it. Neutrons are strongly absorbed by natural B, and that absorption is left out.
